# Piezoelectricity, polarisation and second harmonics: AgB3PbF12, polymorph S1

The nominal charges in AgB3PbF12 are Ag +1, B +3, Pb +2 and F -1.

## Strained cells

The point group 2 has no inversion centre, so a strain can polarise the crystal. The relaxed cell was strained in each of the six ways, in both senses, with the atoms held at their fractional places. Each cell gave its polarisation as a Berry phase, its stress and its forces, in r²SCAN+rVV10 in our DFT code, on a mesh of 5×4×4 k-points. Shears are engineering strains, and a positive stress is a tension. The phases are along the cell's three vectors, in cycles, and only their changes mean anything. For each cell our DFT code printed the axis, the mesh, and the electronic, ionic and total phases, and returned the stress in GPa, as xx, yy, zz, yz, xz and xy, and the forces in eV/Å:

```
strain xx +1%
b1 5×4×4 -0.89009123 133.38351249 132.49342126
b2 5×4×4 -0.00000000 126.00000000 126.00000000
b3 5×4×4 -0.00000000 126.00000000 126.00000000
stress 1.8613 0.6536 0.6443 0.0000 0.0093 0.0000
B1 0.17338 -0.01072 -0.08975
B2 0.04579 -0.00914 -0.12313
B3 -0.02726 0.04875 -0.06549
B4 -0.17338 -0.01072 0.08975
B5 -0.04579 -0.00914 0.12313
B6 0.02726 0.04875 0.06549
F1 0.24655 0.06271 -0.10474
F2 -0.29238 -0.03489 -0.07789
F3 -0.00252 -0.00289 0.03933
F4 0.02280 0.01102 0.04561
F5 -0.25677 -0.00893 -0.09973
F6 0.34374 0.00314 -0.12985
F7 -0.24655 0.06271 0.10474
F8 -0.06223 0.07542 0.00984
F9 0.00252 -0.00289 -0.03933
F10 0.29238 -0.03489 0.07789
F11 0.25677 -0.00893 0.09973
F12 -0.34374 0.00314 0.12985
F13 -0.03649 -0.03664 -0.04193
F14 -0.17594 -0.09824 0.03324
F15 0.10723 -0.07714 0.01088
F16 -0.02280 0.01102 -0.04561
F17 0.00326 0.00970 -0.05446
F18 0.11506 0.08698 0.00955
F19 -0.00326 0.00970 0.05446
F20 0.06223 0.07542 -0.00984
F21 -0.11506 0.08698 -0.00955
F22 0.17594 -0.09824 -0.03324
F23 0.03649 -0.03664 0.04193
F24 -0.10723 -0.07714 -0.01088
Ag1 -0.00297 -0.02016 -0.00022
Ag2 0.00297 -0.02016 0.00022
Pb1 -0.02275 0.00102 -0.01809
Pb2 0.02275 0.00102 0.01809

strain xx -1%
b1 5×4×4 -0.89210830 133.38351249 132.49140419
b2 5×4×4 0.00000000 126.00000000 126.00000000
b3 5×4×4 -0.00000000 126.00000000 126.00000000
stress -1.9906 -0.7032 -0.6865 0.0000 -0.0133 0.0000
B1 -0.18905 0.00774 0.09562
B2 -0.04425 0.01124 0.13949
B3 0.03763 -0.05452 0.07439
B4 0.18905 0.00774 -0.09562
B5 0.04425 0.01124 -0.13949
B6 -0.03763 -0.05452 -0.07439
F1 -0.26028 -0.06644 0.11044
F2 0.31284 0.03684 0.08614
F3 0.00287 0.00295 -0.04004
F4 -0.02432 -0.01199 -0.04275
F5 0.27377 0.01148 0.10620
F6 -0.36289 -0.00228 0.14189
F7 0.26028 -0.06644 -0.11044
F8 0.06195 -0.07621 -0.00974
F9 -0.00287 0.00295 0.04004
F10 -0.31284 0.03684 -0.08614
F11 -0.27377 0.01148 -0.10620
F12 0.36289 -0.00228 -0.14189
F13 0.03606 0.03584 0.04074
F14 0.18303 0.10361 -0.03495
F15 -0.11102 0.08157 -0.01003
F16 0.02432 -0.01199 0.04275
F17 -0.00216 -0.00690 0.05245
F18 -0.11890 -0.08934 -0.00781
F19 0.00216 -0.00690 -0.05245
F20 -0.06195 -0.07621 0.00974
F21 0.11890 -0.08934 0.00781
F22 -0.18303 0.10361 0.03495
F23 -0.03606 0.03584 -0.04074
F24 0.11102 0.08157 0.01003
Ag1 0.00386 0.01964 0.00102
Ag2 -0.00386 0.01964 -0.00102
Pb1 0.02883 -0.00323 0.01934
Pb2 -0.02883 -0.00323 -0.01934

strain yy +1%
b1 5×4×4 -0.89097595 133.38351249 132.49253654
b2 5×4×4 -0.00000000 126.00000000 126.00000000
b3 5×4×4 0.00000000 126.00000000 126.00000000
stress 0.6508 2.0220 0.6362 0.0000 0.0054 0.0000
B1 -0.15548 -0.01076 -0.08544
B2 0.02818 0.04119 0.15579
B3 0.12865 -0.02973 -0.09642
B4 0.15548 -0.01076 0.08544
B5 -0.02818 0.04119 -0.15579
B6 -0.12865 -0.02973 0.09642
F1 0.01438 0.07629 -0.04454
F2 -0.04675 -0.05144 0.01343
F3 0.02938 -0.01863 0.02345
F4 -0.01008 -0.01299 0.03141
F5 -0.02081 0.01163 -0.02464
F6 0.03554 0.00164 -0.00222
F7 -0.01438 0.07629 0.04454
F8 -0.06976 0.30671 0.07363
F9 -0.02938 -0.01863 -0.02345
F10 0.04675 -0.05144 -0.01343
F11 0.02081 0.01163 0.02464
F12 -0.03554 0.00164 0.00222
F13 -0.03275 -0.32217 -0.10157
F14 -0.11119 -0.21377 0.05059
F15 0.10087 -0.25896 0.05014
F16 0.01008 -0.01299 -0.03141
F17 0.01318 0.19402 -0.11733
F18 0.10943 0.28914 0.05713
F19 -0.01318 0.19402 0.11733
F20 0.06976 0.30671 -0.07363
F21 -0.10943 0.28914 -0.05713
F22 0.11119 -0.21377 -0.05059
F23 0.03275 -0.32217 0.10157
F24 -0.10087 -0.25896 -0.05014
Ag1 0.01179 -0.00291 0.00087
Ag2 -0.01179 -0.00291 -0.00087
Pb1 0.00206 0.00073 -0.00573
Pb2 -0.00206 0.00073 0.00573

strain yy -1%
b1 5×4×4 -0.89119744 133.38351249 132.49231505
b2 5×4×4 -0.00000000 126.00000000 126.00000000
b3 5×4×4 0.00000000 126.00000000 126.00000000
stress -0.7062 -2.1588 -0.6819 0.0000 -0.0082 0.0000
B1 0.17774 0.00850 0.09053
B2 -0.02617 -0.05463 -0.17052
B3 -0.14361 0.04169 0.10465
B4 -0.17774 0.00850 -0.09053
B5 0.02617 -0.05463 0.17052
B6 0.14361 0.04169 -0.10465
F1 -0.01081 -0.07815 0.04342
F2 0.04544 0.05280 -0.01605
F3 -0.02963 0.01954 -0.02320
F4 0.00957 0.01193 -0.03090
F5 0.02165 -0.01065 0.02254
F6 -0.03195 -0.00071 0.00083
F7 0.01081 -0.07815 -0.04342
F8 0.07430 -0.32946 -0.08112
F9 0.02963 0.01954 0.02320
F10 -0.04544 0.05280 0.01605
F11 -0.02165 -0.01065 -0.02254
F12 0.03195 -0.00071 -0.00083
F13 0.03657 0.34608 0.10833
F14 0.11665 0.22287 -0.05482
F15 -0.10884 0.27625 -0.05238
F16 -0.00957 0.01193 0.03090
F17 -0.01322 -0.20005 0.12071
F18 -0.11827 -0.30577 -0.05877
F19 0.01322 -0.20005 -0.12071
F20 -0.07430 -0.32946 0.08112
F21 0.11827 -0.30577 0.05877
F22 -0.11665 0.22287 0.05482
F23 -0.03657 0.34608 -0.10833
F24 0.10884 0.27625 0.05238
Ag1 -0.01247 0.00226 -0.00060
Ag2 0.01247 0.00226 0.00060
Pb1 -0.00010 -0.00250 0.00277
Pb2 0.00010 -0.00250 -0.00277

strain zz +1%
b1 5×4×4 -0.89211827 133.38351249 132.49139422
b2 5×4×4 -0.00000000 126.00000000 126.00000000
b3 5×4×4 -0.00000000 126.00000000 126.00000000
stress 0.6402 0.6344 1.9086 0.0000 -0.0088 0.0000
B1 -0.02106 0.01288 0.13667
B2 -0.08491 -0.03881 -0.01634
B3 -0.08317 -0.00488 0.16358
B4 0.02106 0.01288 -0.13667
B5 0.08491 -0.03881 0.01634
B6 0.08317 -0.00488 -0.16358
F1 0.08221 0.01867 -0.11584
F2 -0.07432 -0.02184 -0.09419
F3 0.02684 -0.01938 0.36033
F4 -0.01078 0.00325 0.40632
F5 -0.13949 -0.01056 -0.13370
F6 0.04398 0.00161 -0.10067
F7 -0.08221 0.01867 0.11584
F8 -0.01709 0.04539 0.08422
F9 -0.02684 -0.01938 -0.36033
F10 0.07432 -0.02184 0.09419
F11 0.13949 -0.01056 0.13370
F12 -0.04398 0.00161 0.10067
F13 -0.01299 -0.09033 -0.07836
F14 -0.03045 -0.03023 0.07657
F15 0.04175 -0.04308 0.06592
F16 0.01078 0.00325 -0.40632
F17 0.01841 0.11481 -0.19125
F18 0.03993 0.04270 0.05483
F19 -0.01841 0.11481 0.19125
F20 0.01709 0.04539 -0.08422
F21 -0.03993 0.04270 -0.05483
F22 0.03045 -0.03023 -0.07657
F23 0.01299 -0.09033 0.07836
F24 -0.04175 -0.04308 -0.06592
Ag1 -0.00663 0.02092 -0.00021
Ag2 0.00663 0.02092 0.00021
Pb1 0.02181 -0.00113 0.00401
Pb2 -0.02181 -0.00113 -0.00401

strain zz -1%
b1 5×4×4 -0.89006057 133.38351249 132.49345192
b2 5×4×4 0.00000000 126.00000000 126.00000000
b3 5×4×4 -0.00000000 126.00000000 126.00000000
stress -0.6905 -0.6836 -2.0326 0.0000 0.0067 0.0000
B1 0.02641 -0.01816 -0.17051
B2 0.09360 0.04358 0.01671
B3 0.08705 0.00606 -0.19402
B4 -0.02641 -0.01816 0.17051
B5 -0.09360 0.04358 -0.01671
B6 -0.08705 0.00606 0.19402
F1 -0.08462 -0.01785 0.11631
F2 0.07574 0.02307 0.09622
F3 -0.02866 0.02174 -0.39575
F4 0.01253 -0.00466 -0.44166
F5 0.14587 0.01256 0.12910
F6 -0.04307 -0.00057 0.10125
F7 0.08462 -0.01785 -0.11631
F8 0.01805 -0.04695 -0.08596
F9 0.02866 0.02174 0.39575
F10 -0.07574 0.02307 -0.09622
F11 -0.14587 0.01256 -0.12910
F12 0.04307 -0.00057 -0.10125
F13 0.01219 0.09170 0.07701
F14 0.03124 0.03080 -0.07957
F15 -0.04370 0.04435 -0.06556
F16 -0.01253 -0.00466 0.44166
F17 -0.01935 -0.12099 0.19536
F18 -0.04181 -0.04123 -0.05278
F19 0.01935 -0.12099 -0.19536
F20 -0.01805 -0.04695 0.08596
F21 0.04181 -0.04123 0.05278
F22 -0.03124 0.03080 0.07957
F23 -0.01219 0.09170 -0.07701
F24 0.04370 0.04435 0.06556
Ag1 0.00659 -0.02374 0.00077
Ag2 -0.00659 -0.02374 -0.00077
Pb1 -0.02256 0.00027 -0.01258
Pb2 0.02256 0.00027 0.01258

strain yz +2%
b1 5×4×4 -0.89109350 133.38351249 132.49241899
b2 5×4×4 0.00171887 126.00000000 126.00171887
b3 5×4×4 -0.00047214 126.00000000 125.99952786
stress -0.0196 -0.0433 -0.0316 1.2448 -0.0013 0.0190
B1 0.01626 -0.26342 0.01904
B2 0.08599 0.32331 -0.12165
B3 -0.01424 -0.12511 -0.00963
B4 -0.00116 0.25816 0.02368
B5 0.08140 -0.31876 -0.09207
B6 -0.00959 0.13104 -0.01203
F1 -0.04766 -0.10816 0.04386
F2 -0.04176 -0.01692 -0.04059
F3 0.00007 0.11177 -0.03435
F4 0.00433 0.12436 0.00535
F5 0.00408 -0.08989 -0.01871
F6 -0.00668 -0.02450 0.00181
F7 -0.04546 0.10477 0.04331
F8 -0.04752 0.13838 0.12315
F9 0.00596 -0.10901 -0.02960
F10 -0.03786 0.01834 -0.03599
F11 -0.00028 0.08987 -0.02068
F12 -0.01280 0.02575 0.00468
F13 -0.00989 -0.22452 -0.21160
F14 0.09874 0.08441 -0.09825
F15 -0.10315 0.15089 -0.11426
F16 -0.00183 -0.12285 0.01144
F17 -0.01570 -0.25558 0.30463
F18 0.09709 0.16005 0.11664
F19 -0.01456 0.23883 0.28173
F20 -0.05188 -0.14461 0.13037
F21 0.10270 -0.16013 0.11761
F22 0.09536 -0.08531 -0.09405
F23 -0.01244 0.24500 -0.22147
F24 -0.09632 -0.14916 -0.11506
Ag1 0.00502 0.00005 0.03814
Ag2 0.00639 -0.00637 0.03810
Pb1 -0.01301 -0.00661 -0.01361
Pb2 -0.01962 0.00593 -0.01993

strain yz -2%
b1 5×4×4 -0.89109350 133.38351249 132.49241899
b2 5×4×4 -0.00171887 126.00000000 125.99828113
b3 5×4×4 0.00047214 126.00000000 126.00047214
stress -0.0196 -0.0433 -0.0316 -1.2448 -0.0013 -0.0190
B1 0.00116 0.25816 -0.02368
B2 -0.08140 -0.31876 0.09207
B3 0.00959 0.13104 0.01203
B4 -0.01626 -0.26342 -0.01904
B5 -0.08599 0.32331 0.12165
B6 0.01424 -0.12511 0.00963
F1 0.04546 0.10477 -0.04331
F2 0.03786 0.01834 0.03599
F3 -0.00596 -0.10901 0.02960
F4 0.00183 -0.12285 -0.01144
F5 0.00028 0.08987 0.02069
F6 0.01280 0.02575 -0.00468
F7 0.04766 -0.10816 -0.04386
F8 0.05188 -0.14461 -0.13037
F9 -0.00007 0.11177 0.03435
F10 0.04176 -0.01692 0.04059
F11 -0.00408 -0.08989 0.01870
F12 0.00668 -0.02450 -0.00181
F13 0.01244 0.24500 0.22147
F14 -0.09536 -0.08531 0.09404
F15 0.09632 -0.14916 0.11506
F16 -0.00433 0.12436 -0.00535
F17 0.01456 0.23883 -0.28173
F18 -0.10270 -0.16014 -0.11761
F19 0.01570 -0.25558 -0.30463
F20 0.04752 0.13838 -0.12315
F21 -0.09709 0.16005 -0.11664
F22 -0.09874 0.08441 0.09825
F23 0.00989 -0.22452 0.21160
F24 0.10315 0.15089 0.11426
Ag1 -0.00639 -0.00637 -0.03810
Ag2 -0.00502 0.00005 -0.03814
Pb1 0.01962 0.00593 0.01993
Pb2 0.01301 -0.00661 0.01361

strain xz +2%
b1 5×4×4 -0.88902217 133.38351249 132.49449032
b2 5×4×4 -0.00000000 126.00000000 126.00000000
b3 5×4×4 -0.00000000 126.00000000 126.00000000
stress -0.0160 -0.0070 -0.0490 0.0000 1.2379 0.0000
B1 -0.14204 -0.00728 -0.05587
B2 -0.27473 0.05823 -0.12810
B3 -0.16090 -0.02422 -0.20582
B4 0.14204 -0.00728 0.05587
B5 0.27473 0.05823 0.12810
B6 0.16090 -0.02422 0.20582
F1 -0.20791 -0.04859 0.22779
F2 -0.21830 -0.04161 -0.16106
F3 0.12633 0.00399 0.00583
F4 0.11012 -0.00140 -0.10945
F5 -0.27585 0.00456 -0.25815
F6 -0.21412 -0.00191 0.15386
F7 0.20791 -0.04859 -0.22779
F8 0.02491 -0.04517 -0.03893
F9 -0.12633 0.00399 -0.00583
F10 0.21830 -0.04161 0.16106
F11 0.27585 0.00456 0.25815
F12 0.21412 -0.00191 -0.15386
F13 -0.08661 0.00460 -0.02808
F14 0.06422 0.10098 -0.08508
F15 0.03397 -0.08003 0.08699
F16 -0.11012 -0.00140 0.10945
F17 -0.12197 -0.01633 0.05771
F18 0.02829 0.08746 0.08821
F19 0.12197 -0.01633 -0.05771
F20 -0.02491 -0.04517 0.03893
F21 -0.02829 0.08746 -0.08821
F22 -0.06422 0.10098 0.08508
F23 0.08661 0.00460 0.02808
F24 -0.03397 -0.08003 -0.08699
Ag1 -0.00250 0.01791 0.00589
Ag2 0.00250 0.01791 -0.00589
Pb1 -0.03383 -0.01117 0.04296
Pb2 0.03383 -0.01117 -0.04296

strain xz -2%
b1 5×4×4 -0.89308617 133.38351249 132.49042632
b2 5×4×4 -0.00000000 126.00000000 126.00000000
b3 5×4×4 -0.00000000 126.00000000 126.00000000
stress -0.0610 -0.0340 -0.0178 0.0000 -1.2354 0.0000
B1 0.13614 0.00307 0.05640
B2 0.28397 -0.05492 0.15572
B3 0.17402 0.02110 0.20779
B4 -0.13614 0.00307 -0.05640
B5 -0.28397 -0.05492 -0.15572
B6 -0.17402 0.02110 -0.20779
F1 0.19047 0.04586 -0.21261
F2 0.23258 0.04448 0.16984
F3 -0.12301 -0.00429 -0.01612
F4 -0.11801 -0.00225 0.10173
F5 0.30089 -0.00489 0.27925
F6 0.20634 0.00239 -0.14461
F7 -0.19047 0.04586 0.21261
F8 -0.02715 0.04617 0.03838
F9 0.12301 -0.00429 0.01612
F10 -0.23258 0.04448 -0.16984
F11 -0.30089 -0.00489 -0.27925
F12 -0.20634 0.00239 0.14461
F13 0.08811 -0.00122 0.03014
F14 -0.06456 -0.09869 0.08071
F15 -0.03365 0.08385 -0.08792
F16 0.11801 -0.00225 -0.10173
F17 0.12006 0.01500 -0.05245
F18 -0.02812 -0.08764 -0.08848
F19 -0.12006 0.01500 0.05245
F20 0.02715 0.04617 -0.03838
F21 0.02812 -0.08764 0.08848
F22 0.06456 -0.09869 -0.08071
F23 -0.08811 -0.00122 -0.03014
F24 0.03365 0.08385 0.08792
Ag1 0.00226 -0.01727 -0.00603
Ag2 -0.00226 -0.01727 0.00603
Pb1 0.03313 0.00924 -0.04131
Pb2 -0.03313 0.00924 0.04131

strain xy +2%
b1 5×4×4 -0.89108354 133.38351249 132.49242895
b2 5×4×4 0.00160557 126.00000000 126.00160557
b3 5×4×4 0.00217666 126.00000000 126.00217666
stress -0.0358 -0.0454 -0.0153 0.0191 -0.0009 1.2981
B1 -0.01343 -0.29077 -0.00425
B2 -0.03193 -0.02814 0.09722
B3 0.14046 0.30532 0.00082
B4 -0.03740 0.28892 -0.01240
B5 -0.02927 0.02697 0.09461
B6 0.16176 -0.31386 -0.01397
F1 0.11394 0.08310 -0.04979
F2 -0.07441 -0.13460 -0.03763
F3 -0.00149 0.04417 0.00327
F4 0.01601 -0.03134 -0.00041
F5 -0.02402 -0.09119 -0.00506
F6 0.00750 0.12814 -0.00090
F7 0.11102 -0.08699 -0.05224
F8 0.18027 -0.18486 -0.06356
F9 -0.00282 -0.04382 0.00401
F10 -0.08272 0.13930 -0.03756
F11 -0.02433 0.08999 -0.00660
F12 0.01454 -0.12714 0.00162
F13 -0.09708 -0.04616 -0.00133
F14 -0.25042 -0.24701 0.10713
F15 -0.20861 0.21428 -0.08196
F16 0.01744 0.03051 -0.00147
F17 0.05042 0.06048 -0.03674
F18 0.21174 0.22416 0.08358
F19 0.04628 -0.05386 -0.03409
F20 0.17412 0.17268 -0.05915
F21 0.22708 -0.23942 0.08832
F22 -0.26715 0.26236 0.11930
F23 -0.09651 0.04660 -0.00438
F24 -0.19383 -0.19874 -0.07628
Ag1 -0.03713 0.01961 0.00677
Ag2 -0.03429 -0.01598 0.00645
Pb1 0.01560 -0.00462 -0.02158
Pb2 0.01866 0.00191 -0.01175

strain xy -2%
b1 5×4×4 -0.89108353 133.38351249 132.49242896
b2 5×4×4 -0.00160557 126.00000000 125.99839443
b3 5×4×4 -0.00217666 126.00000000 125.99782334
stress -0.0358 -0.0454 -0.0153 -0.0191 -0.0009 -1.2981
B1 0.03740 0.28892 0.01240
B2 0.02927 0.02697 -0.09461
B3 -0.16176 -0.31386 0.01397
B4 0.01343 -0.29077 0.00425
B5 0.03193 -0.02814 -0.09722
B6 -0.14046 0.30532 -0.00082
F1 -0.11102 -0.08699 0.05224
F2 0.08272 0.13930 0.03756
F3 0.00282 -0.04382 -0.00401
F4 -0.01744 0.03051 0.00147
F5 0.02433 0.08999 0.00660
F6 -0.01454 -0.12714 -0.00162
F7 -0.11394 0.08310 0.04979
F8 -0.17412 0.17268 0.05915
F9 0.00149 0.04417 -0.00327
F10 0.07441 -0.13461 0.03763
F11 0.02402 -0.09119 0.00506
F12 -0.00750 0.12814 0.00090
F13 0.09650 0.04660 0.00438
F14 0.26715 0.26236 -0.11930
F15 0.19383 -0.19874 0.07628
F16 -0.01601 -0.03134 0.00041
F17 -0.04628 -0.05386 0.03409
F18 -0.22708 -0.23943 -0.08832
F19 -0.05042 0.06048 0.03674
F20 -0.18027 -0.18486 0.06356
F21 -0.21174 0.22416 -0.08358
F22 0.25042 -0.24701 -0.10713
F23 0.09708 -0.04616 0.00133
F24 0.20861 0.21428 0.08196
Ag1 0.03429 -0.01598 -0.00645
Ag2 0.03713 0.01961 -0.00677
Pb1 -0.01866 0.00191 0.01175
Pb2 -0.01560 -0.00462 0.02158
```

A change of one cycle is a polarisation of one electron's charge times that vector over the volume. For the strain yz the phases change by 0.00000, 0.00344, -0.00094 over 4%. Multiplying by the unstrained vectors, dividing by 427.95 Å³ and by the strain, and taking 1 e/Å² as 16.022 C/m² gives -0.032, 0.000, 0.007 C/m² along x, y and z. Here and below a 3×6 matrix has the polarisation along x, y and z as rows and the strains xx, yy, zz, yz, xz and xy as columns. With the atoms held, and averaged over the symmetry, the piezoelectric tensor e in C/m² is:

```
 0.000   0.000   0.000  -0.032   0.000  -0.009
-0.023  -0.003   0.024   0.000  -0.023   0.000
 0.000   0.000   0.000   0.007   0.000  -0.032
```

Real atoms don't stay put. The strain's forces on them, Λ, shift them by Φ⁻¹Λ, where Φ is the force constants, and the Born charges turn those shifts into a polarisation. The shifts, in Å for a strain of 1, are the following for one atom of each site, along x, y and z:

| Site | xx | yy | zz | yz | xz | xy |
| --- | --- | --- | --- | --- | --- | --- |
| B1 | 0.92 -0.30 1.07 | -0.41 -0.43 -0.67 | -1.19 -0.75 -1.53 | 0.08 -0.34 0.13 | 0.02 -0.06 -0.82 | 0.23 -0.14 0.14 |
| B2 | 0.22 0.43 0.28 | 0.13 -0.16 0.49 | -0.08 0.54 0.03 | -0.05 0.20 -0.38 | 0.50 0.20 -1.13 | -0.13 -0.22 0.04 |
| B3 | 1.11 -0.01 -0.10 | -0.01 0.54 -0.24 | -2.18 0.00 -0.12 | 0.01 0.07 0.11 | 0.56 -0.35 -0.43 | 0.01 0.48 -0.16 |
| F1 | -0.24 0.96 -1.88 | -0.74 2.22 -0.32 | -0.47 0.06 -1.74 | -0.47 0.18 -0.52 | -0.45 -0.23 2.11 | -0.28 0.51 -0.58 |
| F2 | -3.03 -0.39 1.80 | 0.44 -1.73 0.47 | 2.45 -1.09 -0.49 | -0.35 -0.27 0.62 | -0.86 -1.80 0.24 | -0.28 -0.44 -0.06 |
| F3 | -0.22 0.09 -1.18 | 1.68 -0.14 0.56 | 5.79 0.35 2.86 | 0.08 0.37 0.06 | 0.76 1.90 0.87 | 0.34 -0.47 0.08 |
| F4 | 0.73 0.22 0.30 | 0.66 0.47 0.17 | 1.89 0.34 1.48 | 0.51 1.29 0.14 | 0.48 -0.22 0.26 | -0.09 0.96 -0.16 |
| F5 | -2.27 0.06 1.07 | -0.44 0.06 0.10 | -0.64 0.52 -0.04 | -0.52 0.33 0.18 | -0.46 -0.05 -0.15 | -0.30 -1.37 0.30 |
| F6 | 0.22 -0.39 -1.73 | -0.26 -0.93 -0.70 | -0.46 -1.52 -3.03 | 0.06 -1.65 -0.01 | -0.39 -0.19 1.07 | 0.21 0.28 -0.02 |
| F8 | 1.59 0.11 0.84 | 2.02 2.47 0.27 | -1.43 0.11 0.59 | 0.10 0.56 -0.15 | 2.21 0.07 0.00 | 1.50 0.83 -1.10 |
| F13 | -1.36 0.44 0.64 | -1.17 -1.96 2.02 | -0.07 0.86 -0.98 | 0.23 0.29 -2.02 | 0.95 0.62 -1.97 | -0.02 -0.72 0.86 |
| F14 | 0.38 0.28 0.84 | -1.78 1.20 -0.05 | -2.89 0.50 -0.38 | -0.37 0.60 -0.27 | -0.20 0.62 -0.54 | -1.27 0.97 0.81 |
| F15 | 1.46 -0.54 0.49 | 0.48 -1.55 -1.93 | 0.60 -1.10 -4.52 | -1.44 -0.97 -0.57 | -0.29 -1.12 -2.17 | -0.79 -0.25 -0.32 |
| F17 | -0.65 0.11 -0.11 | 0.56 -0.96 -1.16 | -0.92 1.06 -0.54 | 0.47 0.49 1.07 | 0.49 0.92 -0.26 | 0.25 -0.70 -0.60 |
| F18 | 1.63 -0.54 1.40 | -0.10 0.54 -0.79 | -0.16 -1.01 -2.43 | 1.60 -1.00 0.91 | 0.69 -0.90 1.17 | 1.21 -0.21 0.71 |
| Ag1 | -0.64 -0.61 -0.24 | -0.67 0.33 -1.10 | 0.58 1.02 -1.63 | 0.04 0.31 0.77 | -0.05 0.47 -2.39 | -0.75 0.38 0.03 |
| Pb1 | -0.23 0.09 -0.66 | 0.13 0.05 0.10 | 0.78 0.09 1.16 | 0.02 -0.11 -0.07 | -0.53 0.11 0.30 | 0.17 -0.02 0.03 |

They add this to e, in C/m²:

```
 0.000   0.000   0.000   0.006   0.000  -0.045
-0.021   0.030   0.083   0.000   0.069   0.000
 0.000   0.000   0.000   0.071   0.000   0.012
```

So the whole tensor is:

```
 0.000   0.000   0.000  -0.027   0.000  -0.054
-0.044   0.027   0.106   0.000   0.046   0.000
 0.000   0.000   0.000   0.078   0.000  -0.020
```

Its largest entry has a size of 0.11 ± 0.01 C/m². Worked out again, it changes by 0.003 with every frequency raised by 0.26%, as the tests moved the first frozen mode, with its noise added in quadrature; by 0.003 with the Born charges raised by the program's estimate of their error. In quadrature those give 0.004. With the field's response in HSE06 instead it is 0.11 C/m², which the error bar leaves out.

The same shifts lower the elastic constants by ΛᵀΦ⁻¹Λ/V, from a mean of 199.6 GPa for C₁₁, C₂₂ and C₃₃ with the atoms held to 43.7. At zero field, in GPa, they are:

```
39.4  27.8  25.0   0.0   0.2   0.0
27.8  57.7  29.9   0.0  -0.1   0.0
25.0  29.9  34.0   0.0  -0.9   0.0
 0.0   0.0   0.0  16.8   0.0  -0.1
 0.2  -0.1  -0.9   0.0   8.5   0.0
 0.0   0.0   0.0  -0.1   0.0  17.2
```

The response to a stress is d = e C⁻¹, in pC/N:

```
 0.00   0.00   0.00  -1.60   0.00  -3.14
-5.74  -1.19   8.56   0.00   6.45   0.00
 0.00   0.00   0.00   4.64   0.00  -1.16
```

Over all directions, the largest longitudinal coefficient, the charge on two faces for a force across them, is 4.9 ± 0.5 pC/N, along (0.08, 0.56, 0.83). Worked out again, it changes by 0.42 with every frequency raised by 0.26%, as the tests moved the first frozen mode, with its noise added in quadrature; by 0.15 with the Born charges raised by the program's estimate of their error. In quadrature those give 0.44. With the field's response in HSE06 instead it is 5.0 pC/N, which the error bar leaves out. The strained cells' mesh, cutoff and step weren't tested, and aren't in these error bars. In Kelvin's form, which doubles the shear constants, the lowest eigenvalue of the elastic constants is 10.5 GPa.

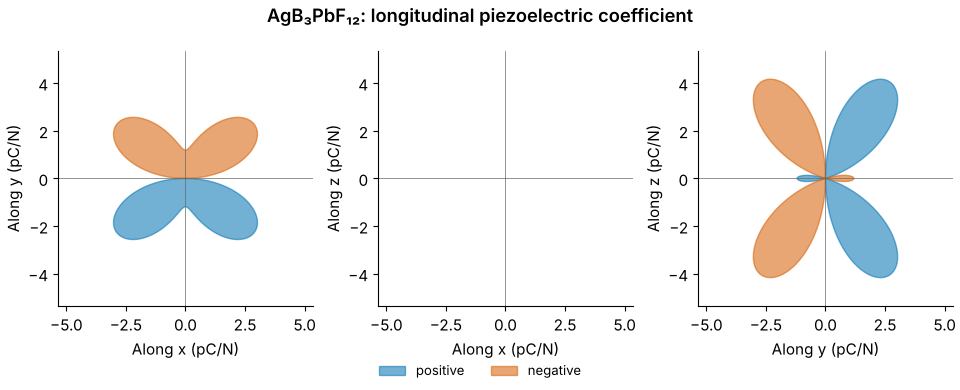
The longitudinal piezoelectric coefficient of polymorph S1 of AgB3PbF12 in the three Cartesian planes. The distance from the centre is its size along that direction, and the colour its sign. A plane that looks empty has almost none.

## Polarisation

The point group 2 is polar. No atom is more than 0.41 Å from a centrosymmetric arrangement in the same cell. The Born charges times the shifts from it, over the volume, give a polarisation of about 0.2 µC/cm², along (0.00, 1.00, 0.00). That is a linear estimate, with no Berry phase along the path and no barrier, so it doesn't show that a field could reverse it.

## Second harmonics

Third-order perturbation theory in r²SCAN gives the electrons' static second-order susceptibility, half of which is the second-harmonic tensor. In pm/V, with the harmonic's polarisation as rows and the pump's pairs xx, yy, zz, yz, xz and xy as columns, it returned the susceptibility:

```
 0.0000   0.0000   0.0000   0.2198   0.0000   0.1099
 0.1099  -0.0144  -0.1133   0.0000   0.2198   0.0000
 0.0000   0.0000   0.0000  -0.1133   0.0000   0.2198
```

Halved and averaged over the symmetry, that is:

```
 0.000   0.000   0.000   0.110   0.000   0.055
 0.055  -0.007  -0.057   0.000   0.110   0.000
 0.000   0.000   0.000  -0.057   0.000   0.110
```

The largest static second-harmonic coefficient is d₁₄ = 0.1099 ± 0.0019 pm/V, and the root mean square for a powder is 0.104. That error bar is the program's own bound. These are the limits at long wavelength. The indices' dispersion, which decides whether the phases can be matched, isn't included.

The error bars are numerical, and rounded up. They leave out the functional's own error, which is usually the larger, and all effects of temperature.

```
Our DFT code, r²SCAN+rVV10, the stress and forces of a strained cell: 34 atoms (P2_1 at rest), 5×4×4 k-points, 500 eV, 6 s (median of 12 runs) on one NVIDIA GB200 GPU
```

## Limits

All values are at 0 K, for a single domain.
